# The orderings of Zn3Ga8Co on framework F2

Zn3Ga8Co is treated as an alloy, with no charges. This lists ways in which its elements can be arranged on one framework, each relaxed, atoms and cell together. These energies come from a learned interatomic potential, not from DFT, and are for static structures at zero pressure.

Framework F2 was taken from state S3. In its cell of 48 atoms, Zn and Ga share sites, which gives 21090682613 arrangements. With the shared sites taken as alike it has space group P-1, and 4 symmetry operations map the cell on itself. 1952 distinct ones were relaxed. A lattice cluster expansion proposed most of them, by importance sampling, but every energy is the potential's own. In 11 the atoms left the framework as they relaxed.

The mean cell, in Å and degrees: a 6.507, b 10.920, c 12.237, α 69.7, β 84.2, γ 87.4
Its other atoms, in fractional coordinates:
Co 0.902 0.689 0.839
Co 0.095 0.313 0.160
Co 0.404 0.186 0.840
Co 0.596 0.813 0.161
The shared sites:
1 0.103 0.237 0.377
2 0.047 0.072 0.243
3 0.172 0.902 0.441
4 0.899 0.763 0.624
5 0.828 0.098 0.559
6 0.954 0.929 0.757
7 0.765 0.960 0.430
8 0.745 0.361 0.236
9 0.527 0.181 0.428
10 0.387 0.004 0.767
11 0.253 0.638 0.764
12 0.472 0.819 0.573
13 0.574 0.798 0.780
14 0.233 0.042 0.570
15 0.582 0.548 0.901
16 0.816 0.228 0.090
17 0.418 0.451 0.098
18 0.501 0.000 0.000
19 0.181 0.769 0.910
20 0.749 0.750 0.001
21 0.611 0.996 0.233
22 0.424 0.202 0.222
23 0.601 0.741 0.377
24 0.550 0.572 0.244
25 0.672 0.399 0.442
26 0.401 0.260 0.624
27 0.330 0.599 0.559
28 0.450 0.428 0.757
29 0.268 0.458 0.430
30 0.246 0.862 0.236
31 0.027 0.683 0.428
32 0.890 0.505 0.765
33 0.754 0.138 0.763
34 0.975 0.317 0.572
35 0.077 0.299 0.777
36 0.734 0.541 0.569
37 0.079 0.052 0.902
38 0.316 0.729 0.093
39 0.920 0.949 0.099
40 0.996 0.499 0.999
41 0.689 0.272 0.905
42 0.253 0.251 0.000
43 0.110 0.496 0.233
44 0.925 0.702 0.221

Each line gives the elements on the shared sites in that order, the space group before relaxing if it isn't P1, the number of arrangements that symmetry makes the same as this one, the relaxed volume in Å³/atom, and the energy in meV per atom above the lowest state of Zn3Ga8Co that the search found. These are the 100 lowest of the 1952, in no order.

Zn Zn Zn Zn Zn Zn Ga Ga Ga Ga Ga Ga Ga Ga Ga Ga Ga Ga Ga Ga Zn Ga Zn Zn Ga Zn Zn Zn Ga Ga Ga Ga Ga Ga Ga Ga Ga Ga Ga Ga Ga Ga Ga Ga, ×4, 16.79, +6.2
Zn Ga Zn Zn Zn Zn Ga Ga Ga Ga Ga Ga Ga Ga Ga Ga Ga Ga Ga Ga Ga Ga Zn Zn Zn Zn Zn Zn Ga Ga Ga Ga Ga Ga Ga Ga Ga Zn Ga Ga Ga Ga Ga Ga, ×4, 16.78, +6.3
Zn Ga Zn Zn Zn Ga Ga Zn Ga Ga Zn Ga Ga Ga Ga Ga Ga Ga Ga Ga Ga Ga Zn Ga Zn Zn Zn Ga Ga Zn Ga Ga Ga Ga Zn Ga Ga Ga Ga Ga Ga Ga Ga Ga, ×4, 16.78, +4.8
Zn Zn Zn Zn Zn Zn Ga Ga Ga Ga Ga Ga Ga Ga Ga Ga Ga Ga Ga Ga Ga Ga Zn Zn Zn Zn Ga Zn Ga Ga Ga Ga Ga Ga Ga Ga Ga Ga Ga Ga Ga Zn Ga Ga, ×4, 16.81, +6.8
Zn Zn Zn Zn Zn Zn Ga Ga Ga Ga Ga Ga Ga Ga Ga Ga Ga Ga Ga Ga Ga Ga Zn Ga Zn Zn Zn Zn Ga Ga Ga Ga Ga Ga Ga Ga Ga Ga Ga Ga Ga Ga Ga Zn, ×4, 16.77, +4.8
Ga Ga Zn Zn Zn Ga Ga Zn Ga Ga Zn Ga Ga Ga Ga Ga Ga Ga Ga Ga Ga Zn Zn Ga Zn Zn Zn Ga Ga Ga Ga Ga Zn Ga Ga Ga Ga Ga Ga Ga Ga Ga Ga Zn, ×4, 16.78, +6.7
Zn Zn Zn Zn Zn Ga Ga Ga Ga Ga Ga Ga Ga Ga Ga Ga Ga Ga Ga Ga Ga Ga Zn Zn Zn Zn Zn Zn Ga Zn Ga Ga Ga Ga Ga Ga Ga Ga Ga Ga Ga Ga Ga Ga, ×4, 16.78, +6.1
Zn Zn Zn Zn Zn Zn Ga Ga Zn Ga Ga Ga Ga Ga Ga Ga Ga Ga Ga Ga Ga Ga Zn Zn Ga Zn Zn Zn Ga Ga Ga Ga Ga Ga Ga Ga Ga Ga Ga Ga Ga Ga Ga Ga, ×4, 16.78, +5.6
Zn Zn Zn Ga Ga Zn Zn Ga Ga Ga Zn Ga Ga Ga Ga Ga Ga Ga Ga Ga Ga Ga Zn Zn Zn Zn Zn Ga Ga Ga Ga Ga Zn Ga Ga Ga Ga Ga Ga Ga Ga Ga Ga Ga, ×4, 16.79, +6.5
Zn Ga Zn Zn Zn Ga Ga Zn Ga Ga Zn Ga Ga Ga Ga Ga Ga Ga Ga Ga Zn Ga Zn Ga Zn Zn Ga Zn Zn Ga Ga Ga Ga Ga Ga Ga Ga Ga Ga Ga Ga Ga Ga Ga, ×4, 16.78, +6.1
Zn Ga Zn Zn Zn Zn Ga Zn Ga Ga Ga Ga Ga Ga Ga Ga Ga Ga Ga Ga Ga Ga Zn Ga Zn Zn Zn Ga Ga Zn Ga Ga Zn Ga Ga Ga Ga Ga Ga Ga Ga Ga Ga Ga, ×4, 16.77, +5.5
Zn Ga Zn Zn Zn Zn Ga Ga Ga Ga Ga Ga Ga Ga Ga Ga Ga Ga Ga Ga Ga Ga Zn Zn Zn Zn Zn Zn Ga Zn Ga Ga Ga Ga Ga Ga Ga Ga Ga Ga Ga Ga Ga Ga, ×4, 16.77, +4.7
Zn Zn Zn Zn Zn Zn Ga Ga Ga Ga Ga Ga Ga Ga Ga Ga Ga Ga Ga Ga Ga Ga Ga Zn Zn Zn Zn Zn Ga Ga Ga Ga Ga Ga Zn Ga Ga Ga Ga Ga Ga Ga Ga Ga, ×4, 16.78, +6.3
Zn Ga Zn Zn Zn Zn Ga Zn Ga Ga Ga Ga Ga Ga Ga Ga Ga Ga Ga Ga Ga Ga Zn Zn Zn Zn Zn Zn Ga Ga Ga Ga Ga Ga Ga Ga Ga Ga Ga Ga Ga Ga Ga Ga, ×4, 16.77, +5.5
Zn Ga Zn Zn Zn Zn Ga Ga Ga Ga Ga Ga Ga Ga Ga Ga Ga Ga Ga Ga Zn Ga Zn Zn Zn Zn Zn Zn Ga Ga Ga Ga Ga Ga Ga Ga Ga Ga Ga Ga Ga Ga Ga Ga, ×4, 16.78, +5.7
Zn Zn Zn Zn Zn Ga Ga Zn Ga Ga Ga Ga Ga Ga Ga Ga Ga Ga Ga Ga Ga Ga Zn Zn Zn Zn Zn Zn Ga Ga Ga Ga Ga Ga Ga Ga Ga Ga Ga Ga Ga Ga Ga Ga, ×4, 16.78, +5.9
Zn Zn Zn Zn Zn Ga Ga Zn Ga Ga Ga Ga Ga Ga Ga Ga Ga Ga Ga Ga Ga Ga Zn Ga Zn Zn Zn Zn Ga Ga Ga Ga Zn Ga Ga Ga Ga Ga Ga Ga Ga Ga Ga Ga, P-1, ×2, 16.79, +5.7
Zn Zn Zn Zn Zn Zn Ga Ga Ga Ga Ga Ga Ga Zn Ga Ga Ga Ga Ga Ga Ga Ga Zn Zn Zn Ga Zn Zn Ga Ga Ga Ga Ga Ga Ga Ga Ga Ga Ga Ga Ga Ga Ga Ga, ×4, 16.77, +6.5
Zn Zn Zn Zn Zn Zn Ga Ga Ga Zn Ga Ga Ga Ga Ga Ga Ga Ga Ga Ga Ga Ga Ga Zn Zn Zn Zn Zn Ga Ga Ga Ga Ga Ga Ga Ga Ga Ga Ga Ga Ga Ga Ga Ga, ×4, 16.78, +6.4
Zn Zn Zn Zn Zn Zn Ga Ga Ga Ga Ga Ga Ga Ga Ga Ga Ga Ga Ga Ga Ga Ga Zn Zn Ga Zn Zn Zn Ga Ga Ga Ga Ga Zn Ga Ga Ga Ga Ga Ga Ga Ga Ga Ga, ×4, 16.77, +4.9
Zn Zn Ga Zn Zn Ga Ga Ga Ga Ga Ga Ga Zn Ga Ga Ga Ga Ga Ga Ga Ga Ga Zn Zn Zn Zn Zn Zn Ga Zn Ga Ga Ga Ga Ga Ga Ga Ga Ga Ga Ga Ga Ga Ga, ×4, 16.79, +6.0
Zn Zn Zn Zn Zn Zn Ga Ga Ga Ga Zn Ga Ga Ga Ga Ga Ga Ga Ga Ga Ga Ga Zn Ga Zn Zn Zn Ga Ga Ga Ga Ga Zn Ga Ga Ga Ga Ga Ga Ga Ga Ga Ga Ga, ×4, 16.79, +6.1
Zn Ga Zn Zn Zn Ga Ga Zn Ga Ga Zn Ga Ga Ga Ga Ga Ga Ga Ga Ga Ga Ga Zn Ga Zn Ga Zn Ga Ga Zn Ga Ga Zn Ga Zn Ga Ga Ga Ga Ga Ga Ga Ga Ga, ×4, 16.77, +5.6
Ga Zn Zn Zn Zn Zn Ga Ga Ga Ga Ga Ga Ga Ga Ga Ga Ga Ga Ga Ga Zn Ga Zn Zn Zn Zn Zn Zn Ga Ga Ga Ga Ga Ga Ga Ga Ga Ga Ga Ga Ga Ga Ga Ga, ×4, 16.78, +6.5
Ga Zn Zn Zn Zn Zn Ga Zn Ga Ga Ga Ga Ga Ga Ga Ga Ga Ga Ga Ga Ga Ga Zn Zn Zn Zn Zn Zn Ga Ga Ga Ga Ga Ga Ga Ga Ga Ga Ga Ga Ga Ga Ga Ga, ×4, 16.78, +6.1
Ga Zn Zn Zn Zn Zn Ga Ga Ga Ga Ga Ga Ga Ga Ga Ga Ga Ga Ga Ga Ga Ga Zn Zn Zn Zn Zn Zn Ga Ga Zn Ga Ga Ga Ga Ga Ga Ga Ga Ga Ga Ga Ga Ga, ×4, 16.77, +6.5
Zn Ga Zn Zn Zn Zn Ga Ga Ga Ga Ga Ga Zn Ga Ga Ga Ga Ga Ga Ga Ga Ga Zn Zn Zn Zn Zn Zn Ga Ga Ga Ga Ga Ga Ga Ga Ga Ga Ga Ga Ga Ga Ga Ga, ×4, 16.78, +5.9
Zn Zn Zn Zn Zn Zn Ga Ga Ga Ga Ga Ga Ga Ga Ga Ga Ga Ga Ga Zn Ga Ga Ga Zn Zn Zn Zn Zn Ga Ga Ga Ga Ga Ga Ga Ga Ga Ga Ga Ga Ga Ga Ga Ga, ×4, 16.79, +5.9
Zn Zn Zn Zn Zn Zn Ga Zn Ga Ga Zn Ga Ga Ga Ga Ga Ga Ga Ga Ga Ga Ga Zn Ga Zn Zn Zn Ga Ga Ga Ga Ga Ga Ga Ga Ga Ga Ga Ga Ga Ga Ga Ga Ga, P-1, ×2, 16.79, +5.6
Zn Zn Zn Zn Zn Zn Ga Ga Ga Ga Ga Ga Ga Ga Ga Ga Ga Ga Ga Ga Ga Ga Ga Zn Zn Zn Zn Zn Zn Ga Ga Ga Ga Ga Ga Ga Ga Ga Ga Ga Ga Ga Ga Ga, ×4, 16.76, +6.8
Zn Zn Zn Zn Ga Zn Ga Ga Ga Ga Ga Ga Ga Ga Ga Ga Ga Ga Ga Ga Ga Ga Zn Zn Zn Zn Zn Zn Ga Ga Ga Ga Ga Ga Ga Zn Ga Ga Ga Ga Ga Ga Ga Ga, ×4, 16.77, +6.1
Zn Ga Zn Zn Zn Ga Ga Zn Ga Ga Ga Ga Zn Ga Ga Ga Ga Ga Ga Ga Ga Ga Zn Ga Zn Zn Zn Ga Ga Ga Ga Ga Zn Ga Ga Ga Ga Ga Ga Ga Ga Ga Ga Zn, P-1, ×2, 16.78, +6.0
Zn Zn Zn Zn Zn Zn Ga Ga Ga Ga Ga Ga Ga Ga Ga Ga Ga Ga Ga Ga Ga Zn Ga Zn Zn Zn Zn Zn Ga Ga Ga Ga Ga Ga Ga Ga Ga Ga Ga Ga Ga Ga Ga Ga, ×4, 16.77, +6.3
Zn Ga Zn Zn Zn Zn Ga Zn Ga Ga Zn Ga Ga Ga Ga Ga Ga Ga Ga Ga Ga Ga Zn Ga Zn Zn Zn Ga Ga Ga Ga Ga Ga Ga Ga Ga Ga Ga Ga Ga Ga Ga Ga Zn, ×4, 16.79, +5.7
Zn Ga Zn Zn Zn Zn Ga Zn Ga Ga Ga Ga Ga Ga Ga Ga Ga Ga Ga Ga Ga Ga Zn Ga Zn Zn Zn Ga Ga Zn Ga Ga Ga Ga Zn Ga Ga Ga Ga Ga Ga Ga Ga Ga, ×4, 16.79, +5.6
Zn Zn Zn Zn Ga Zn Ga Zn Ga Ga Zn Ga Ga Ga Ga Ga Ga Ga Ga Ga Ga Ga Zn Ga Zn Zn Zn Ga Ga Ga Ga Ga Zn Ga Ga Ga Ga Ga Ga Ga Ga Ga Ga Ga, ×4, 16.80, +6.2
Zn Zn Zn Zn Zn Zn Ga Ga Ga Ga Ga Ga Ga Ga Ga Ga Ga Ga Ga Ga Ga Ga Zn Ga Zn Zn Zn Zn Ga Ga Ga Ga Ga Ga Ga Zn Ga Ga Ga Ga Ga Ga Ga Ga, ×4, 16.77, +6.6
Zn Zn Zn Zn Ga Zn Ga Ga Ga Ga Zn Ga Ga Ga Ga Ga Ga Ga Ga Ga Ga Ga Zn Zn Zn Zn Zn Zn Ga Ga Ga Ga Ga Ga Ga Ga Ga Ga Ga Ga Ga Ga Ga Ga, ×4, 16.79, +6.2
Zn Ga Zn Zn Zn Ga Ga Zn Ga Zn Zn Ga Ga Ga Ga Ga Ga Ga Ga Ga Ga Ga Zn Ga Zn Zn Zn Ga Ga Ga Ga Ga Ga Ga Zn Ga Ga Ga Ga Ga Ga Ga Ga Ga, ×4, 16.77, +6.2
Zn Zn Zn Zn Zn Zn Ga Ga Ga Ga Ga Ga Zn Ga Ga Ga Ga Ga Ga Ga Ga Ga Zn Zn Ga Zn Zn Zn Ga Ga Ga Ga Ga Ga Ga Ga Ga Ga Ga Ga Ga Ga Ga Ga, ×4, 16.79, +6.1
Zn Ga Zn Zn Zn Ga Ga Zn Ga Ga Zn Ga Ga Ga Ga Ga Ga Ga Ga Ga Ga Ga Zn Ga Zn Zn Zn Ga Ga Zn Ga Ga Zn Ga Ga Ga Ga Ga Ga Ga Ga Ga Ga Ga, P-1, ×1, 16.77, +3.8
Zn Zn Zn Zn Zn Ga Ga Ga Ga Ga Ga Ga Ga Ga Ga Ga Ga Ga Ga Ga Zn Ga Zn Ga Zn Zn Zn Ga Ga Ga Ga Zn Zn Ga Ga Ga Ga Ga Ga Ga Ga Ga Ga Ga, ×4, 16.77, +6.4
Ga Zn Zn Zn Zn Zn Ga Ga Ga Ga Ga Ga Ga Ga Ga Ga Ga Ga Ga Ga Ga Ga Zn Zn Zn Zn Zn Zn Ga Zn Ga Ga Ga Ga Ga Ga Ga Ga Ga Ga Ga Ga Ga Ga, ×4, 16.78, +6.6
Zn Ga Zn Zn Zn Ga Ga Zn Ga Ga Ga Ga Ga Ga Ga Ga Ga Ga Ga Ga Ga Ga Zn Ga Zn Zn Zn Zn Ga Zn Ga Ga Ga Ga Ga Ga Ga Ga Ga Zn Ga Ga Ga Ga, ×4, 16.79, +6.2
Zn Ga Zn Zn Zn Zn Ga Ga Ga Ga Ga Ga Ga Ga Ga Ga Ga Ga Ga Ga Ga Zn Zn Ga Zn Zn Zn Ga Ga Zn Ga Ga Ga Ga Zn Ga Ga Ga Ga Ga Ga Ga Ga Ga, ×4, 16.78, +5.9
Zn Zn Zn Zn Zn Zn Ga Ga Ga Ga Ga Ga Ga Ga Ga Ga Zn Ga Ga Ga Ga Ga Zn Ga Zn Zn Zn Zn Ga Ga Ga Ga Ga Ga Ga Ga Ga Ga Ga Ga Ga Ga Ga Ga, ×4, 16.78, +6.5
Zn Ga Zn Zn Zn Zn Ga Ga Ga Ga Ga Ga Ga Ga Ga Ga Ga Ga Ga Ga Ga Ga Zn Zn Zn Zn Zn Zn Ga Ga Ga Zn Ga Ga Ga Ga Ga Ga Ga Ga Ga Ga Ga Ga, ×4, 16.77, +5.9
Ga Zn Ga Zn Zn Zn Ga Ga Ga Ga Ga Zn Ga Ga Ga Ga Ga Ga Ga Ga Ga Zn Zn Ga Zn Zn Ga Zn Zn Ga Zn Ga Ga Ga Ga Ga Ga Ga Ga Ga Ga Ga Ga Ga, ×4, 16.78, +6.9
Zn Zn Zn Zn Zn Zn Ga Ga Ga Ga Ga Ga Ga Ga Ga Ga Ga Ga Ga Ga Ga Ga Zn Zn Ga Zn Zn Zn Ga Ga Ga Ga Ga Ga Ga Ga Ga Ga Ga Ga Ga Zn Ga Ga, ×4, 16.81, +6.4
Zn Ga Zn Zn Zn Zn Ga Ga Ga Ga Ga Ga Ga Ga Ga Ga Ga Ga Ga Ga Ga Ga Zn Zn Zn Zn Zn Ga Ga Ga Ga Ga Ga Ga Ga Ga Ga Ga Ga Ga Zn Ga Zn Ga, ×4, 16.79, +6.8
Zn Zn Zn Zn Zn Zn Ga Ga Zn Ga Ga Ga Ga Ga Ga Ga Ga Ga Ga Ga Ga Ga Zn Zn Ga Zn Zn Ga Ga Ga Ga Ga Ga Ga Ga Zn Ga Ga Ga Ga Ga Ga Ga Ga, ×4, 16.78, +6.6
Zn Ga Zn Zn Ga Zn Zn Zn Ga Ga Zn Ga Ga Ga Ga Ga Ga Ga Ga Ga Ga Ga Zn Ga Zn Zn Zn Ga Ga Zn Ga Ga Ga Ga Ga Ga Ga Ga Ga Ga Ga Ga Ga Ga, ×4, 16.78, +5.8
Zn Zn Zn Zn Zn Zn Ga Ga Ga Ga Ga Ga Ga Ga Ga Ga Ga Ga Ga Ga Ga Ga Ga Zn Zn Zn Zn Zn Ga Ga Ga Ga Ga Ga Ga Ga Ga Ga Ga Ga Ga Ga Ga Zn, ×4, 16.77, +5.3
Zn Zn Zn Zn Zn Zn Ga Ga Ga Ga Ga Ga Ga Ga Ga Ga Ga Ga Ga Ga Ga Ga Zn Zn Zn Ga Zn Zn Ga Zn Ga Ga Ga Ga Ga Ga Ga Ga Ga Ga Ga Ga Ga Ga, ×4, 16.78, +6.6
Ga Ga Zn Zn Zn Ga Ga Ga Ga Ga Ga Ga Zn Ga Ga Ga Ga Ga Ga Ga Ga Zn Zn Ga Zn Zn Zn Ga Ga Zn Ga Ga Zn Ga Ga Ga Ga Ga Ga Ga Ga Ga Zn Ga, ×4, 16.78, +6.2
Zn Zn Zn Zn Zn Zn Ga Ga Ga Ga Ga Ga Zn Ga Ga Ga Ga Ga Ga Ga Ga Ga Ga Zn Zn Zn Zn Ga Ga Ga Ga Ga Ga Ga Ga Zn Ga Ga Ga Ga Ga Ga Ga Ga, ×4, 16.77, +6.8
Zn Zn Zn Zn Zn Ga Ga Ga Ga Ga Zn Ga Ga Ga Ga Ga Ga Ga Ga Ga Ga Ga Zn Zn Zn Zn Zn Ga Ga Ga Ga Ga Zn Ga Ga Ga Ga Ga Ga Ga Ga Ga Ga Ga, ×2, 16.78, +4.5
Zn Zn Zn Zn Zn Ga Ga Ga Ga Ga Ga Ga Ga Ga Ga Ga Ga Ga Ga Ga Ga Ga Zn Zn Zn Zn Zn Zn Ga Ga Ga Ga Ga Ga Ga Ga Ga Ga Ga Zn Ga Ga Ga Ga, ×4, 16.80, +6.5
Zn Zn Zn Zn Zn Zn Ga Ga Ga Ga Ga Ga Ga Ga Ga Ga Ga Ga Ga Ga Ga Ga Zn Zn Ga Zn Zn Zn Ga Ga Ga Ga Ga Ga Ga Zn Ga Ga Ga Ga Ga Ga Ga Ga, ×4, 16.79, +6.1
Zn Ga Zn Zn Zn Zn Ga Ga Ga Ga Ga Ga Ga Ga Ga Ga Zn Ga Ga Ga Ga Ga Zn Zn Zn Zn Zn Zn Ga Ga Ga Ga Ga Ga Ga Ga Ga Ga Ga Ga Ga Ga Ga Ga, ×4, 16.78, +6.4
Zn Zn Zn Ga Zn Zn Ga Ga Ga Ga Ga Ga Ga Ga Ga Ga Ga Ga Ga Ga Ga Ga Zn Zn Zn Zn Zn Zn Zn Ga Ga Ga Ga Ga Ga Ga Ga Ga Ga Ga Ga Ga Ga Ga, ×4, 16.76, +6.4
Zn Ga Zn Zn Zn Zn Ga Zn Ga Ga Zn Ga Ga Ga Ga Ga Ga Ga Ga Ga Ga Ga Zn Ga Zn Zn Zn Ga Ga Ga Ga Ga Ga Ga Ga Ga Ga Ga Ga Ga Zn Ga Ga Ga, ×4, 16.80, +6.6
Zn Ga Zn Zn Zn Ga Ga Ga Ga Ga Zn Ga Ga Ga Ga Ga Ga Ga Ga Ga Ga Zn Zn Ga Zn Zn Zn Ga Ga Ga Ga Ga Zn Ga Ga Ga Ga Ga Ga Ga Ga Ga Ga Zn, ×2, 16.78, +5.8
Zn Zn Zn Zn Zn Zn Ga Ga Ga Ga Ga Ga Ga Ga Ga Ga Ga Ga Ga Ga Ga Ga Zn Ga Zn Zn Zn Zn Ga Ga Ga Zn Ga Ga Ga Ga Ga Ga Ga Ga Ga Ga Ga Ga, ×4, 16.78, +6.1
Zn Zn Zn Zn Zn Zn Ga Zn Ga Ga Ga Ga Ga Ga Ga Ga Ga Ga Ga Ga Ga Ga Zn Zn Zn Ga Zn Zn Ga Ga Ga Ga Ga Ga Ga Ga Ga Ga Ga Ga Ga Ga Ga Ga, ×4, 16.78, +6.3
Zn Zn Zn Zn Zn Zn Ga Ga Ga Ga Ga Ga Ga Ga Ga Ga Ga Ga Ga Ga Ga Ga Zn Zn Zn Zn Ga Zn Ga Zn Ga Ga Ga Ga Ga Ga Ga Ga Ga Ga Ga Ga Ga Ga, ×4, 16.78, +6.1
Zn Ga Zn Zn Zn Zn Ga Zn Ga Ga Ga Ga Ga Ga Ga Ga Ga Ga Ga Ga Ga Ga Zn Ga Zn Ga Ga Zn Zn Ga Ga Ga Ga Ga Zn Ga Ga Ga Ga Ga Ga Ga Ga Zn, ×4, 16.79, +6.4
Zn Zn Zn Zn Zn Ga Ga Zn Ga Ga Ga Ga Zn Ga Ga Ga Ga Ga Ga Ga Ga Ga Zn Ga Zn Zn Zn Ga Ga Ga Ga Ga Ga Ga Ga Ga Ga Ga Ga Ga Ga Ga Ga Zn, ×4, 16.78, +6.4
Zn Ga Zn Zn Zn Ga Ga Zn Ga Ga Ga Ga Ga Ga Ga Ga Ga Ga Ga Ga Ga Ga Zn Ga Zn Zn Zn Ga Ga Zn Ga Ga Zn Ga Zn Ga Ga Ga Ga Ga Ga Ga Ga Ga, ×4, 16.78, +6.0
Zn Ga Zn Zn Zn Zn Ga Ga Ga Ga Zn Ga Ga Ga Ga Ga Ga Ga Ga Ga Ga Ga Zn Zn Zn Zn Zn Ga Ga Ga Ga Ga Ga Ga Ga Ga Ga Ga Ga Ga Zn Ga Ga Ga, ×4, 16.79, +6.2
Zn Zn Zn Zn Zn Zn Ga Ga Ga Ga Zn Ga Ga Ga Ga Zn Ga Ga Ga Ga Ga Ga Zn Ga Zn Zn Zn Ga Ga Ga Ga Ga Ga Ga Ga Ga Ga Ga Ga Ga Ga Ga Ga Ga, ×4, 16.79, +6.9
Zn Ga Zn Zn Zn Zn Ga Ga Ga Ga Ga Ga Ga Ga Ga Ga Ga Ga Ga Ga Ga Ga Zn Zn Zn Zn Zn Zn Ga Ga Ga Ga Ga Ga Ga Ga Ga Ga Ga Ga Ga Ga Zn Ga, ×4, 16.77, +5.3
Ga Zn Zn Zn Zn Zn Ga Ga Ga Ga Ga Ga Ga Zn Ga Ga Ga Ga Ga Ga Ga Ga Zn Zn Zn Zn Zn Zn Ga Ga Ga Ga Ga Ga Ga Ga Ga Ga Ga Ga Ga Ga Ga Ga, ×4, 16.77, +6.2
Zn Ga Zn Zn Zn Zn Ga Ga Ga Ga Ga Ga Ga Ga Ga Zn Ga Ga Ga Ga Ga Ga Zn Zn Zn Zn Zn Zn Ga Ga Ga Ga Ga Ga Ga Ga Ga Ga Ga Ga Ga Ga Ga Ga, ×4, 16.78, +5.5
Zn Ga Zn Zn Zn Ga Ga Ga Ga Ga Zn Ga Ga Ga Ga Ga Ga Ga Ga Ga Ga Zn Zn Zn Zn Zn Zn Ga Ga Ga Ga Ga Ga Ga Ga Zn Ga Ga Ga Ga Ga Ga Ga Ga, ×4, 16.77, +6.8
Zn Zn Zn Zn Zn Ga Ga Zn Ga Ga Ga Ga Ga Ga Ga Ga Ga Ga Ga Ga Ga Ga Zn Ga Zn Zn Zn Zn Ga Ga Ga Ga Ga Ga Ga Ga Ga Ga Ga Ga Ga Ga Ga Zn, ×4, 16.78, +5.7
Zn Ga Zn Zn Zn Zn Ga Zn Ga Ga Ga Ga Ga Ga Ga Ga Ga Ga Ga Ga Ga Ga Zn Ga Zn Zn Zn Zn Ga Ga Ga Ga Ga Ga Ga Ga Ga Ga Ga Ga Ga Ga Ga Zn, ×4, 16.77, +4.8
Zn Ga Zn Zn Zn Ga Ga Ga Ga Ga Ga Ga Zn Ga Ga Ga Ga Ga Ga Ga Ga Ga Zn Zn Zn Zn Zn Ga Ga Zn Ga Ga Ga Ga Zn Ga Ga Ga Ga Ga Ga Ga Ga Ga, ×4, 16.78, +5.9
Zn Ga Zn Zn Zn Ga Ga Zn Ga Ga Ga Ga Ga Ga Ga Ga Ga Ga Ga Ga Ga Zn Zn Ga Zn Zn Zn Ga Ga Zn Ga Ga Zn Ga Ga Ga Ga Ga Ga Ga Ga Ga Ga Ga, ×4, 16.78, +5.9
Zn Ga Zn Zn Zn Zn Ga Ga Ga Ga Zn Ga Ga Ga Ga Ga Ga Ga Ga Ga Ga Ga Zn Zn Zn Zn Ga Zn Ga Zn Ga Ga Ga Ga Ga Ga Ga Ga Ga Ga Ga Ga Ga Ga, ×4, 16.80, +6.1
Zn Ga Zn Zn Zn Ga Ga Zn Ga Ga Ga Ga Ga Ga Ga Ga Ga Ga Ga Ga Ga Ga Zn Ga Zn Zn Zn Zn Ga Zn Ga Ga Zn Ga Ga Ga Ga Ga Ga Ga Ga Ga Ga Ga, ×4, 16.78, +4.7
Zn Zn Zn Zn Ga Zn Ga Ga Ga Ga Ga Ga Ga Ga Ga Ga Ga Ga Ga Ga Ga Ga Zn Zn Zn Zn Zn Zn Ga Ga Ga Ga Zn Ga Ga Ga Ga Ga Ga Ga Ga Ga Ga Ga, ×4, 16.79, +5.3
Zn Zn Ga Zn Zn Zn Ga Ga Zn Ga Ga Ga Ga Ga Ga Ga Ga Ga Ga Ga Ga Ga Zn Zn Zn Zn Zn Zn Ga Ga Ga Ga Ga Ga Ga Ga Ga Ga Ga Ga Ga Ga Ga Ga, ×4, 16.78, +6.0
Zn Ga Zn Zn Zn Ga Ga Ga Ga Ga Zn Ga Ga Ga Ga Ga Ga Ga Ga Ga Ga Zn Zn Ga Zn Zn Zn Ga Ga Ga Ga Ga Ga Ga Zn Ga Ga Ga Ga Ga Ga Ga Ga Zn, ×4, 16.78, +6.0
Zn Ga Zn Zn Zn Zn Ga Ga Ga Ga Ga Ga Ga Ga Ga Ga Ga Ga Ga Ga Ga Ga Zn Zn Zn Zn Zn Zn Ga Ga Ga Ga Ga Ga Ga Ga Ga Ga Ga Ga Ga Ga Ga Zn, ×4, 16.77, +5.3
Ga Zn Zn Zn Zn Zn Ga Ga Ga Ga Ga Ga Ga Ga Ga Ga Ga Ga Ga Ga Ga Ga Zn Zn Zn Zn Zn Zn Ga Ga Ga Ga Ga Ga Ga Ga Ga Ga Ga Ga Ga Ga Zn Ga, ×4, 16.77, +5.6
Zn Ga Zn Zn Zn Ga Zn Zn Ga Ga Ga Ga Ga Ga Ga Ga Ga Ga Ga Ga Ga Ga Zn Ga Zn Zn Zn Ga Ga Zn Ga Ga Zn Ga Ga Ga Ga Ga Ga Ga Ga Ga Ga Ga, ×4, 16.76, +5.4
Zn Zn Ga Zn Zn Zn Ga Ga Ga Ga Ga Ga Ga Ga Ga Ga Ga Ga Ga Ga Ga Zn Zn Zn Zn Zn Zn Zn Ga Ga Ga Ga Ga Ga Ga Ga Ga Ga Ga Ga Ga Ga Ga Ga, ×4, 16.79, +6.3
Zn Ga Zn Zn Ga Ga Ga Ga Ga Ga Zn Ga Ga Ga Ga Ga Ga Ga Ga Ga Ga Zn Zn Ga Zn Zn Zn Ga Ga Zn Ga Ga Zn Ga Ga Ga Ga Ga Ga Ga Ga Ga Zn Ga, ×4, 16.79, +6.3
Zn Ga Zn Zn Zn Ga Ga Zn Ga Ga Zn Ga Ga Ga Ga Ga Ga Ga Ga Ga Ga Ga Zn Ga Ga Zn Zn Ga Zn Zn Ga Ga Ga Zn Ga Ga Ga Ga Ga Ga Ga Ga Ga Ga, ×4, 16.77, +6.9
Zn Zn Zn Zn Zn Zn Ga Ga Ga Ga Ga Ga Ga Ga Ga Ga Ga Ga Ga Ga Ga Ga Zn Zn Zn Zn Zn Zn Ga Ga Ga Ga Ga Ga Ga Ga Ga Ga Ga Ga Ga Ga Ga Ga, P-1, ×1, 16.77, +3.7
Zn Zn Zn Zn Zn Zn Ga Ga Ga Ga Ga Ga Ga Ga Ga Ga Ga Ga Ga Ga Ga Ga Zn Ga Zn Zn Zn Zn Ga Ga Zn Ga Ga Ga Ga Ga Ga Ga Ga Ga Ga Ga Ga Ga, ×4, 16.77, +5.7
Zn Ga Zn Zn Zn Ga Zn Zn Ga Ga Zn Ga Ga Ga Ga Ga Ga Ga Ga Ga Ga Ga Ga Ga Zn Zn Zn Ga Ga Zn Ga Ga Zn Ga Ga Ga Ga Ga Ga Ga Ga Ga Ga Ga, ×4, 16.76, +5.9
Zn Ga Zn Zn Zn Ga Ga Ga Ga Ga Zn Ga Ga Ga Ga Ga Ga Ga Ga Ga Ga Zn Zn Ga Zn Zn Zn Ga Ga Zn Ga Ga Ga Ga Ga Ga Ga Ga Ga Ga Ga Ga Zn Ga, ×4, 16.77, +6.4
Zn Zn Zn Zn Zn Zn Ga Ga Zn Ga Ga Ga Ga Ga Ga Ga Ga Ga Ga Ga Ga Ga Zn Ga Zn Zn Zn Zn Ga Ga Ga Ga Ga Ga Ga Ga Ga Ga Ga Ga Ga Ga Ga Ga, ×4, 16.77, +5.6
Zn Zn Zn Zn Zn Zn Zn Ga Ga Ga Ga Ga Ga Ga Ga Ga Ga Ga Ga Ga Ga Ga Zn Zn Zn Zn Zn Ga Ga Ga Ga Ga Ga Ga Ga Ga Ga Ga Ga Ga Ga Ga Ga Ga, ×4, 16.77, +6.0
Zn Ga Zn Zn Zn Zn Ga Zn Ga Ga Zn Ga Ga Ga Ga Ga Ga Ga Ga Ga Ga Ga Zn Ga Zn Zn Zn Ga Ga Ga Ga Ga Ga Ga Zn Ga Ga Ga Ga Ga Ga Ga Ga Ga, ×4, 16.79, +6.1
Ga Zn Zn Zn Zn Zn Ga Ga Ga Ga Ga Zn Ga Ga Ga Ga Ga Ga Ga Ga Ga Ga Zn Zn Zn Zn Zn Zn Ga Ga Ga Ga Ga Ga Ga Ga Ga Ga Ga Ga Ga Ga Ga Ga, ×4, 16.77, +6.4
Zn Zn Zn Zn Zn Zn Ga Ga Ga Ga Ga Ga Ga Ga Ga Ga Ga Ga Ga Ga Ga Zn Zn Zn Zn Zn Zn Ga Ga Ga Ga Ga Ga Ga Ga Ga Ga Ga Ga Ga Ga Ga Ga Ga, ×4, 16.78, +5.7
Zn Zn Zn Zn Zn Zn Ga Zn Ga Ga Ga Ga Ga Ga Ga Ga Ga Ga Ga Ga Zn Ga Zn Ga Zn Zn Zn Ga Ga Ga Ga Ga Ga Ga Ga Ga Ga Ga Ga Ga Ga Ga Ga Ga, ×4, 16.79, +6.4

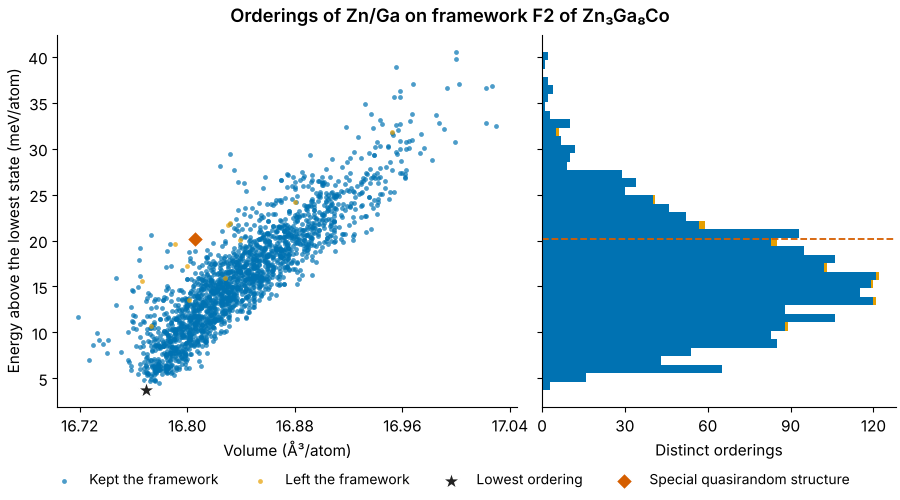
A sample of 1,952 orderings of Zn/Ga in the 48-atom cell of framework F2, weighted towards low energies, lies from +3.7 to +40.6 meV/atom once relaxed. The special quasirandom structure lies at +20.2. In 11 the atoms left the framework.
